# The search for the structures of Rb3Cu2SeBr3

The nominal charges in Rb3Cu2SeBr3 are Rb +1, Cu +1, Se -2 and Br -1. A search relaxed 39699 starts, in cells of up to 54 atoms, and found 3787 distinct states, numbered from the lowest. These energies come from a learned interatomic potential, not from DFT, and are for static structures at zero pressure. They are in meV per atom above the lowest state. A structure is given by its space group, its conventional cell in Å and degrees, and one atom of each site, with its Wyckoff position and fractional coordinates. Wave vectors and meshes refer to the primitive cell that was calculated, which isn't always the one printed. An atom's neighbours are those within 1.2 times the distance of its nearest, with each distance scaled by the two atoms' covalent radii, and any within the sum of those radii.

## The course of the search

Of the states, 7 lie within 5 meV/atom of the lowest, 34 within 10, 175 within 25, 805 within 50 and 2187 within 100. After the first search, 3 more lineages each began from starts of their own, and then all were merged. Before the merger the first search ended at 0.0 meV/atom, and the others at 0.0, +46.4 and +20.1. No start reached the lowest state directly: it came from changing or reordering another. Within 50 meV/atom of it, starts reached 805 states, 519 of them only once and 85 twice. By the Chao1 estimate about 1563 more in that range were missed.

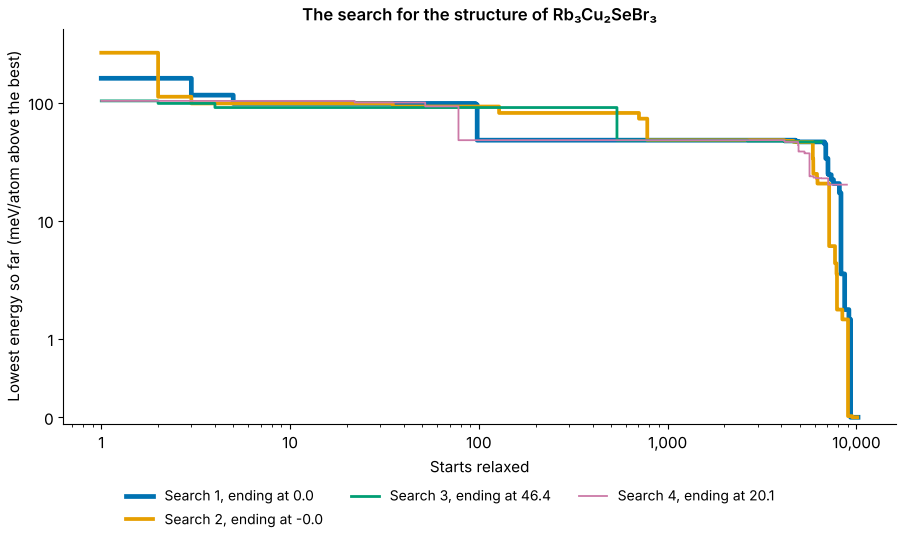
The lowest energy against the number of starts in 4 independent searches, which ended at 0.0, 0.0, 46.4 and 20.1 meV/atom above the lowest state. They were then merged, and 3,960 more starts, not shown, found nothing lower. The energy axis is linear up to 1 meV/atom and logarithmic above.

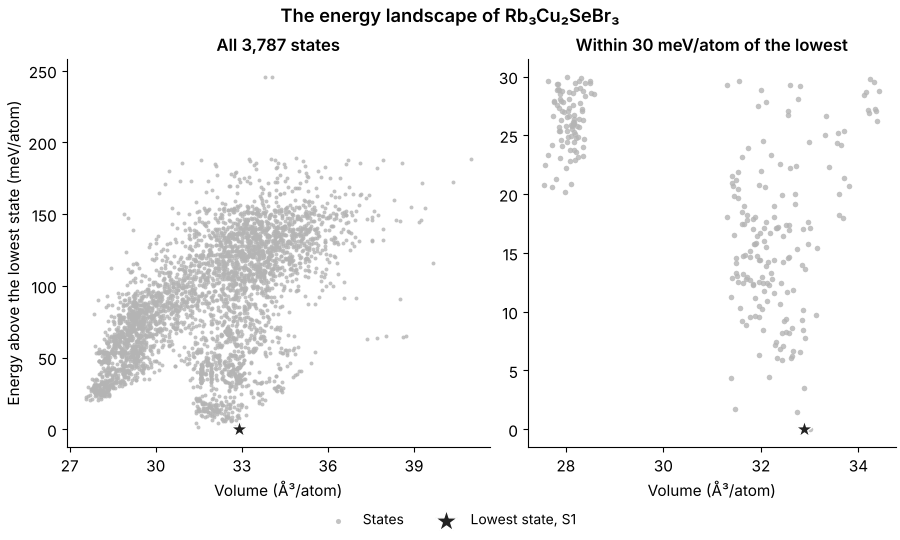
The energy and volume of the 3,787 states that the search relaxed fully, of which 262 lie within 30 meV/atom of the lowest. The lowest, S1, has space group P1 and 32.89 Å³/atom. Only the lower starts were followed to the end, so high states are under-counted.

## The low-lying structures

S1, with 36 atoms in the cell that was calculated:
P1; a 4.876, b 6.789, c 35.778, α 90.0, β 91.5, γ 90.0
Rb 0.447 0.983 0.472
Rb 0.499 0.985 0.739
Rb 0.922 0.485 0.273
Rb 0.475 0.983 0.606
Rb 0.516 0.984 0.872
Rb 0.072 0.479 0.942
Rb 0.939 0.483 0.406
Rb 0.991 0.484 0.673
Rb 0.415 0.984 0.338
Rb 0.964 0.483 0.540
Rb 0.366 0.981 0.203
Rb 0.023 0.485 0.808
Cu 0.482 0.503 0.141
Cu 0.461 0.010 0.032
Cu 0.531 0.328 0.076
Cu 0.953 0.002 0.004
Cu 0.973 0.511 0.113
Cu 0.412 0.725 0.084
Cu 0.904 0.829 0.069
Cu 0.023 0.225 0.061
Se 0.222 0.222 0.121
Se 0.212 0.720 0.025
Se 0.742 0.796 0.130
Se 0.692 0.295 0.015
Br 0.008 0.985 0.806
Br 0.987 0.984 0.672
Br 0.418 0.484 0.209
Br 0.429 0.484 0.339
Br 0.961 0.983 0.539
Br 0.019 0.983 0.936
Br 0.507 0.485 0.741
Br 0.477 0.483 0.607
Br 0.894 0.985 0.270
Br 0.932 0.984 0.405
Br 0.451 0.483 0.473
Br 0.545 0.484 0.875
Rb has 6 Se/Br at 3.30–3.47 Å; Cu has 2 or 3 Se/Br at 2.31–2.48 Å.
Volume 32.89 Å³/atom. Energy 0.0 meV/atom.
By those neighbours, the Rb polyhedra share corners and edges with one another and form sheets; the Cu polyhedra share corners with one another and form sheets. All the bonds between cations and anions together form a three-dimensional network.

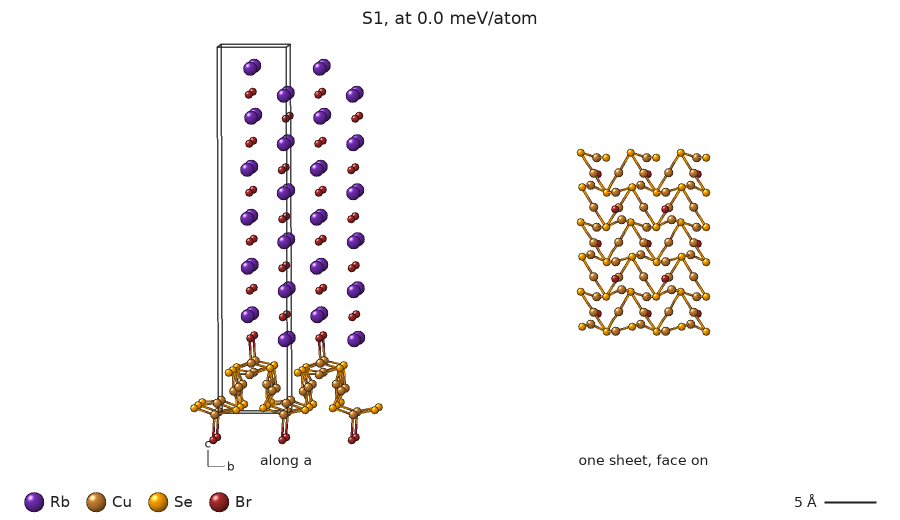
S1, at 0.0 meV/atom, seen along a (left) and as one sheet, face on (right), with its conventional cell outlined. The bonds of Rb are left out.

S2, with 36 atoms in the cell that was calculated:
P1; a 4.883, b 6.795, c 35.807, α 90.0, β 89.3, γ 90.0
Rb 0.212 0.079 0.210
Rb 0.643 0.575 0.812
Rb 0.669 0.574 0.545
Rb 0.680 0.576 0.411
Rb 0.656 0.574 0.678
Rb 0.688 0.577 0.279
Rb 0.146 0.076 0.877
Rb 0.164 0.074 0.611
Rb 0.176 0.075 0.477
Rb 0.622 0.579 0.946
Rb 0.153 0.074 0.744
Rb 0.190 0.076 0.343
Cu 0.160 0.570 0.146
Cu 0.227 0.361 0.087
Cu 0.664 0.567 0.119
Cu 0.169 0.066 0.037
Cu 0.673 0.070 0.010
Cu 0.103 0.758 0.084
Cu 0.730 0.259 0.072
Cu 0.606 0.861 0.069
Se 0.932 0.779 0.023
Se 0.901 0.280 0.133
Se 0.414 0.355 0.027
Se 0.419 0.855 0.129
Br 0.645 0.077 0.941
Br 0.174 0.575 0.478
Br 0.184 0.576 0.345
Br 0.162 0.574 0.612
Br 0.189 0.578 0.215
Br 0.649 0.075 0.811
Br 0.134 0.576 0.880
Br 0.670 0.074 0.544
Br 0.683 0.076 0.410
Br 0.658 0.074 0.678
Br 0.700 0.077 0.276
Br 0.150 0.574 0.745
Rb has 6 Se/Br at 3.32–3.44 Å; Cu has 2 or 3 Se/Br at 2.32–2.48 Å.
Volume 33.00 Å³/atom. Energy 0.0 meV/atom.
By those neighbours, the Rb polyhedra share corners and edges with one another and form sheets; the Cu polyhedra share corners with one another and form sheets. All the bonds between cations and anions together form a three-dimensional network.

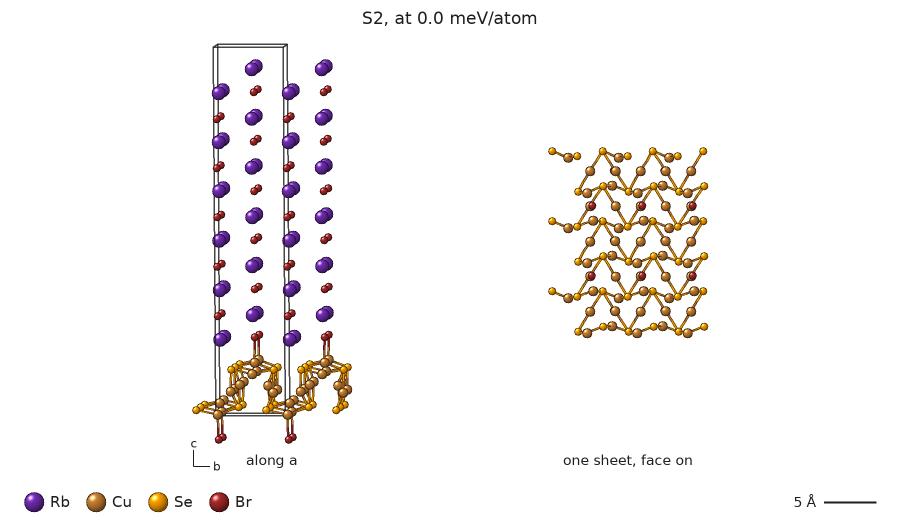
S2, at 0.0 meV/atom, seen along a (left) and as one sheet, face on (right), with its conventional cell outlined. The bonds of Rb are left out.

S3, with 36 atoms in the cell that was calculated:
P1; a 4.894, b 6.793, c 35.642, α 85.8, β 86.1, γ 90.0
Rb 0.507 0.223 0.469
Rb 0.378 0.116 0.738
Rb 0.119 0.797 0.269
Rb 0.442 0.169 0.604
Rb 0.319 0.062 0.872
Rb 0.748 0.541 0.942
Rb 0.045 0.748 0.403
Rb 0.907 0.642 0.672
Rb 0.570 0.273 0.334
Rb 0.976 0.696 0.537
Rb 0.620 0.318 0.199
Rb 0.835 0.588 0.807
Cu 0.821 0.868 0.136
Cu 0.370 0.995 0.032
Cu 0.447 0.617 0.055
Cu 0.887 0.990 0.005
Cu 0.330 0.862 0.109
Cu 0.432 0.240 0.087
Cu 0.941 0.123 0.075
Cu 0.944 0.734 0.066
Se 0.119 0.139 0.135
Se 0.667 0.270 0.028
Se 0.625 0.587 0.113
Se 0.183 0.718 0.006
Br 0.847 0.089 0.805
Br 0.910 0.143 0.671
Br 0.659 0.818 0.205
Br 0.581 0.773 0.336
Br 0.975 0.196 0.537
Br 0.794 0.041 0.937
Br 0.371 0.615 0.740
Br 0.441 0.669 0.605
Br 0.098 0.298 0.266
Br 0.039 0.249 0.402
Br 0.510 0.723 0.470
Br 0.294 0.562 0.875
Rb has 6 or 7 Se/Br at 3.31–3.73 Å; Cu has 2 or 3 Se/Br at 2.29–2.52 Å.
Volume 32.75 Å³/atom. Energy +1.5 meV/atom.
By those neighbours, the Rb polyhedra share corners and edges with one another and form sheets; the Cu polyhedra share corners with one another and form chains. All the bonds between cations and anions together form a three-dimensional network.

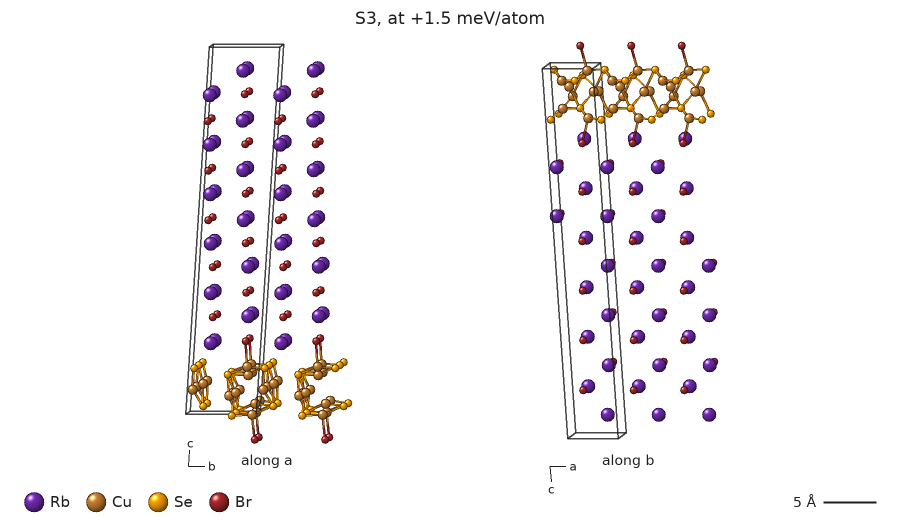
S3, at +1.5 meV/atom, seen along a (left) and along b (right), with its conventional cell outlined. The bonds of Rb are left out.

S4, with 36 atoms in the cell that was calculated:
P1; a 4.606, b 6.746, c 36.600, α 95.3, β 90.0, γ 90.3
Rb 0.582 0.763 0.470
Rb 0.583 0.898 0.744
Rb 0.081 0.159 0.266
Rb 0.583 0.831 0.607
Rb 0.582 0.964 0.880
Rb 0.087 0.498 0.948
Rb 0.081 0.229 0.402
Rb 0.083 0.364 0.675
Rb 0.581 0.694 0.334
Rb 0.082 0.297 0.539
Rb 0.580 0.626 0.198
Rb 0.085 0.431 0.812
Cu 0.082 0.072 0.090
Cu 0.582 0.055 0.056
Cu 0.261 0.394 0.054
Cu 0.081 0.035 0.017
Cu 0.583 0.091 0.129
Cu 0.404 0.733 0.092
Cu 0.903 0.715 0.054
Cu 0.762 0.413 0.092
Se 0.881 0.804 0.122
Se 0.380 0.756 0.025
Se 0.285 0.371 0.121
Se 0.784 0.323 0.024
Br 0.083 0.931 0.812
Br 0.083 0.864 0.675
Br 0.581 0.127 0.200
Br 0.581 0.194 0.334
Br 0.082 0.797 0.539
Br 0.082 0.998 0.946
Br 0.584 0.398 0.744
Br 0.582 0.331 0.607
Br 0.080 0.659 0.265
Br 0.081 0.728 0.402
Br 0.582 0.263 0.471
Br 0.586 0.465 0.881
Rb has 6 Se/Br at 3.34–3.43 Å; Cu has 2 to 4 Se/Br at 2.38–2.82 Å.
Volume 31.46 Å³/atom. Energy +1.8 meV/atom.
By those neighbours, the Rb polyhedra share corners and edges with one another and form sheets; the Cu polyhedra share corners and edges with one another and form sheets. All the bonds between cations and anions together form a three-dimensional network.

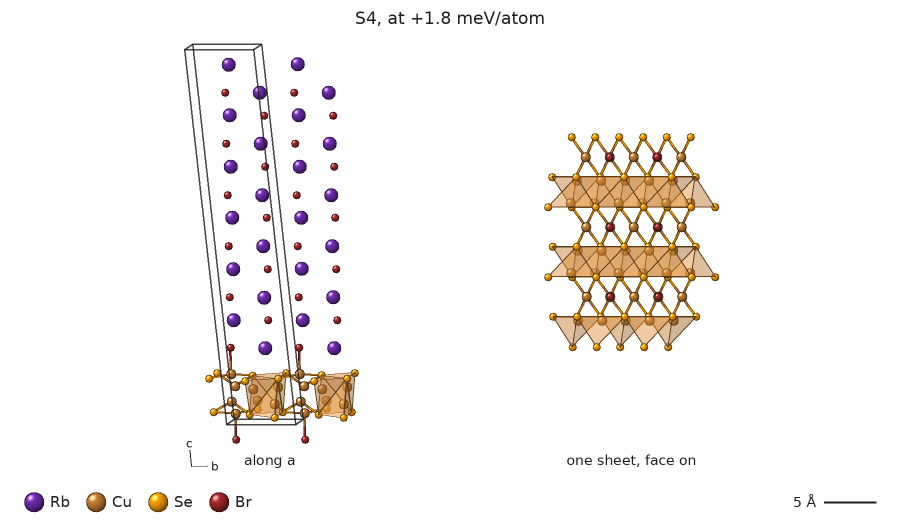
S4, at +1.8 meV/atom, seen along a (left) and as one sheet, face on (right), with its conventional cell outlined. Polyhedra are drawn round Cu where four to nine neighbours enclose it, and the bonds of Rb are left out.

S5, with 36 atoms in the cell that was calculated:
P1; a 4.855, b 6.800, c 35.962, α 94.0, β 91.4, γ 90.8
Rb 0.086 0.748 0.185
Rb 0.136 0.848 0.453
Rb 0.160 0.898 0.587
Rb 0.061 0.703 0.051
Rb 0.111 0.798 0.319
Rb 0.183 0.948 0.720
Rb 0.699 0.470 0.788
Rb 0.575 0.223 0.119
Rb 0.624 0.323 0.387
Rb 0.648 0.373 0.520
Rb 0.599 0.273 0.253
Rb 0.673 0.423 0.654
Cu 0.639 0.013 0.853
Cu 0.676 0.445 0.908
Cu 0.605 0.177 0.957
Cu 0.182 0.330 0.924
Cu 0.152 0.998 0.882
Cu 0.082 0.730 0.931
Cu 0.576 0.845 0.915
Cu 0.118 0.162 0.986
Se 0.405 0.887 0.975
Se 0.353 0.289 0.864
Se 0.886 0.453 0.970
Se 0.873 0.722 0.870
Br 0.574 0.722 0.117
Br 0.136 0.348 0.453
Br 0.161 0.399 0.587
Br 0.112 0.298 0.320
Br 0.186 0.449 0.722
Br 0.599 0.773 0.252
Br 0.063 0.198 0.055
Br 0.648 0.873 0.520
Br 0.672 0.923 0.653
Br 0.624 0.822 0.386
Br 0.694 0.975 0.784
Br 0.087 0.248 0.186
Rb has 6 Se/Br at 3.34–3.53 Å; Cu has 2 or 3 Se/Br at 2.31–2.60 Å.
Volume 32.89 Å³/atom. Energy +3.5 meV/atom.
By those neighbours, the Rb polyhedra share corners and edges with one another and form sheets; the Cu polyhedra share corners and edges with one another and form sheets. All the bonds between cations and anions together form a three-dimensional network.

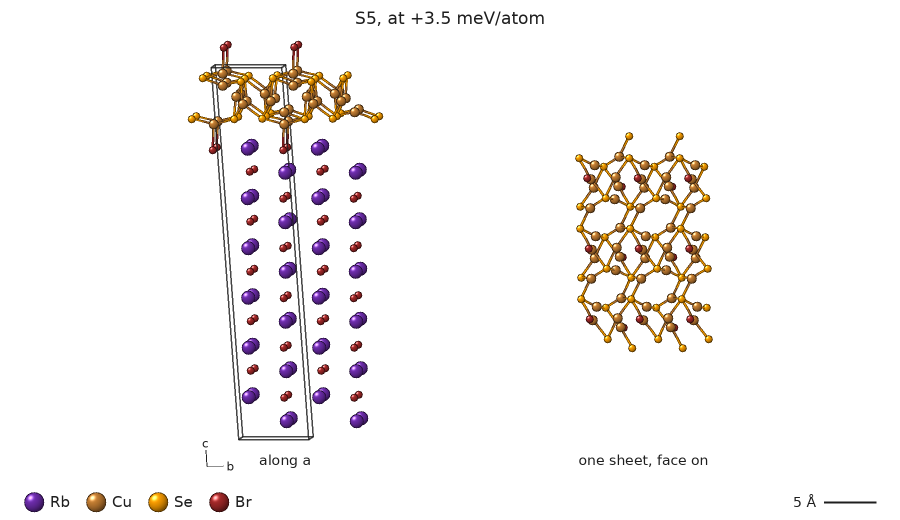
S5, at +3.5 meV/atom, seen along a (left) and as one sheet, face on (right), with its conventional cell outlined. The bonds of Rb are left out.

S6, with 36 atoms in the cell that was calculated:
P-1; a 4.526, b 6.793, c 36.795, α 88.4, β 87.9, γ 89.8
Rb 2i 0.357 0.310 0.124
Rb 2i 0.681 0.713 0.739
Rb 2i 0.760 0.755 0.466
Rb 2i 0.800 0.776 0.329
Rb 2i 0.720 0.734 0.603
Rb 2i 0.841 0.797 0.192
Cu 2i 0.240 0.496 0.018
Cu 2i 0.896 0.822 0.017
Cu 2i 0.405 0.832 0.981
Cu 2i 0.609 0.189 0.944
Se 2i 0.894 0.898 0.952
Se 2i 0.712 0.532 0.050
Br 2i 0.639 0.193 0.874
Br 2i 0.280 0.766 0.397
Br 2i 0.320 0.787 0.261
Br 2i 0.240 0.745 0.534
Br 2i 0.162 0.703 0.808
Br 2i 0.800 0.276 0.329
Rb has 6 Se/Br at 3.33–3.44 Å; Cu has 3 or 4 Se/Br at 2.37–2.93 Å.
Volume 31.39 Å³/atom. Energy +4.3 meV/atom.
By those neighbours, the Rb polyhedra share corners and edges with one another and form sheets; the Cu polyhedra share corners and edges with one another and form sheets. All the bonds between cations and anions together form a three-dimensional network.

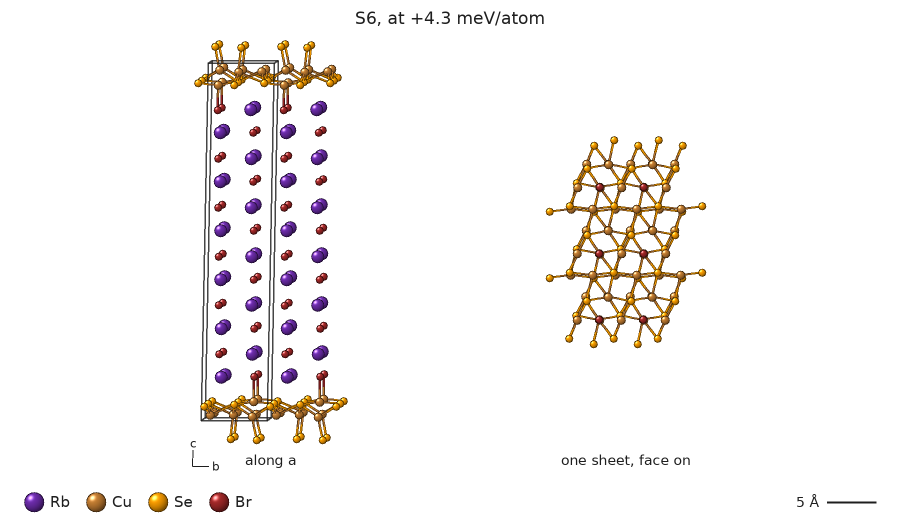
S6, at +4.3 meV/atom, seen along a (left) and as one sheet, face on (right), with its conventional cell outlined. The bonds of Rb are left out.

S7, with 36 atoms in the cell that was calculated:
P1; a 4.777, b 6.757, c 36.051, α 95.3, β 91.6, γ 91.1
Rb 0.330 0.063 0.207
Rb 0.933 0.871 0.819
Rb 0.864 0.741 0.549
Rb 0.830 0.672 0.414
Rb 0.897 0.808 0.684
Rb 0.788 0.604 0.280
Rb 0.425 0.403 0.887
Rb 0.380 0.275 0.616
Rb 0.352 0.206 0.480
Rb 0.984 0.934 0.954
Rb 0.406 0.340 0.752
Rb 0.330 0.136 0.344
Cu 0.583 0.570 0.124
Cu 0.128 0.711 0.089
Cu 0.647 0.880 0.078
Cu 0.962 0.462 0.023
Cu 0.087 0.544 0.150
Cu 0.926 0.339 0.088
Cu 0.434 0.417 0.060
Cu 0.177 0.044 0.060
Se 0.728 0.154 0.033
Se 0.343 0.266 0.122
Se 0.329 0.716 0.030
Se 0.858 0.850 0.138
Br 0.928 0.437 0.953
Br 0.347 0.706 0.481
Br 0.310 0.638 0.347
Br 0.381 0.775 0.616
Br 0.263 0.569 0.215
Br 0.917 0.371 0.819
Br 0.457 0.904 0.887
Br 0.866 0.241 0.548
Br 0.840 0.171 0.412
Br 0.893 0.308 0.684
Br 0.826 0.102 0.275
Br 0.415 0.840 0.752
Rb has 6 or 7 Se/Br at 3.30–3.78 Å; Cu has 2 to 4 Se/Br at 2.29–2.94 Å; Cu–Cu contacts of 2.50 Å.
Volume 32.16 Å³/atom. Energy +4.4 meV/atom.
By those neighbours, the Rb polyhedra share corners and edges with one another and form sheets; the Cu polyhedra share corners and edges with one another and form sheets. All the bonds between cations and anions together form a three-dimensional network.

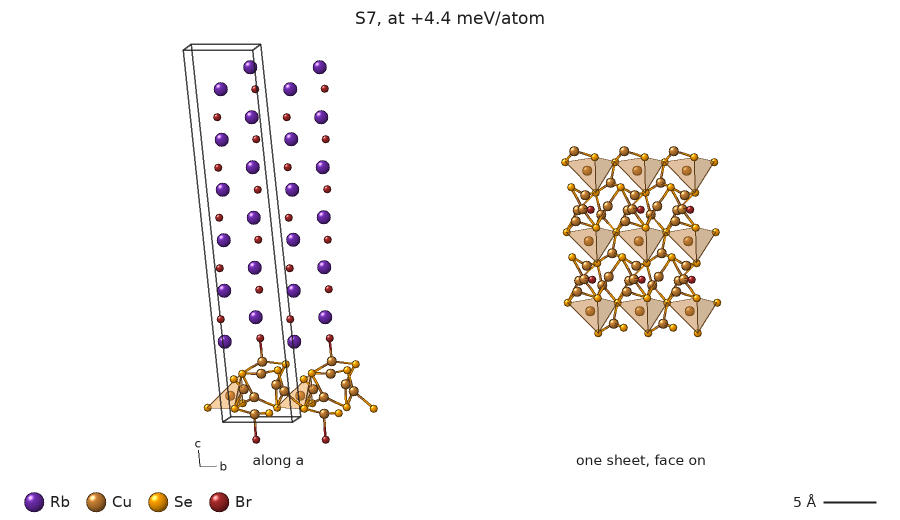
S7, at +4.4 meV/atom, seen along a (left) and as one sheet, face on (right), with its conventional cell outlined. Polyhedra are drawn round Cu where four to nine neighbours enclose it, and the bonds of Rb are left out.

S8, with 36 atoms in the cell that was calculated:
P1; a 4.841, b 6.754, c 35.852, α 94.3, β 92.8, γ 90.5
Rb 0.958 0.907 0.405
Rb 0.049 0.015 0.675
Rb 0.924 0.856 0.271
Rb 0.003 0.959 0.540
Rb 0.093 0.071 0.811
Rb 0.121 0.124 0.948
Rb 0.475 0.432 0.472
Rb 0.577 0.543 0.741
Rb 0.416 0.380 0.337
Rb 0.526 0.486 0.607
Rb 0.333 0.334 0.202
Rb 0.635 0.597 0.875
Cu 0.062 0.640 0.092
Cu 0.368 0.647 0.004
Cu 0.525 0.198 0.109
Cu 0.910 0.054 0.061
Cu 0.544 0.514 0.073
Cu 0.402 0.888 0.064
Cu 0.471 0.748 0.137
Cu 0.874 0.684 0.026
Se 0.773 0.477 0.133
Se 0.622 0.957 0.009
Se 0.148 0.991 0.118
Se 0.139 0.404 0.037
Br 0.572 0.044 0.743
Br 0.526 0.987 0.608
Br 0.415 0.835 0.206
Br 0.439 0.881 0.338
Br 0.480 0.933 0.473
Br 0.611 0.099 0.879
Br 0.105 0.570 0.808
Br 0.051 0.515 0.674
Br 0.879 0.355 0.269
Br 0.947 0.406 0.404
Br 0.001 0.459 0.539
Br 0.166 0.618 0.939
Rb has 6 or 7 Se/Br at 3.30–3.75 Å; Cu has 2 or 3 Se/Br at 2.32–2.52 Å.
Volume 32.42 Å³/atom. Energy +5.9 meV/atom.
By those neighbours, the Rb polyhedra share corners and edges with one another and form sheets; the Cu polyhedra share corners with one another and form sheets. All the bonds between cations and anions together form a three-dimensional network.

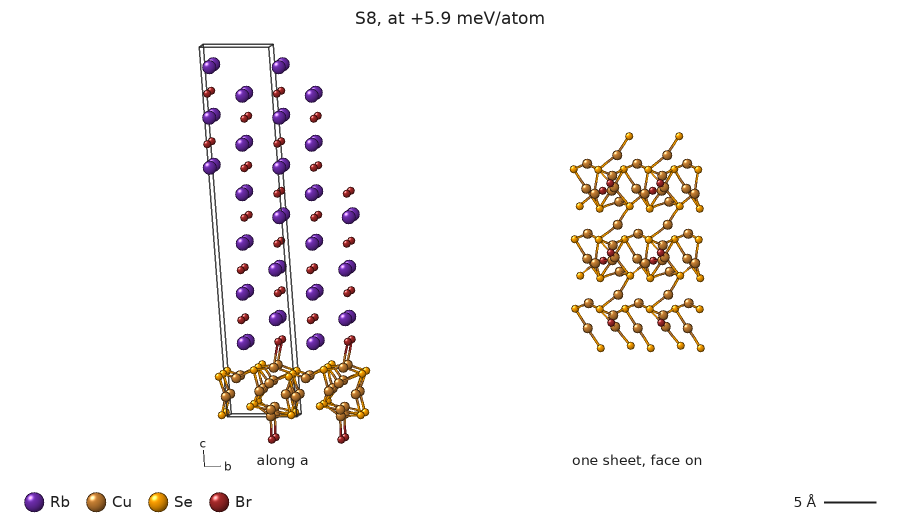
S8, at +5.9 meV/atom, seen along a (left) and as one sheet, face on (right), with its conventional cell outlined. The bonds of Rb are left out.

S9, with 36 atoms in the cell that was calculated:
P1; a 4.810, b 6.806, c 35.876, α 90.3, β 91.5, γ 90.3
Rb 0.415 0.986 0.472
Rb 0.465 0.990 0.741
Rb 0.898 0.482 0.271
Rb 0.442 0.987 0.606
Rb 0.479 0.994 0.875
Rb 0.043 0.491 0.944
Rb 0.910 0.485 0.405
Rb 0.959 0.488 0.674
Rb 0.380 0.983 0.336
Rb 0.933 0.487 0.539
Rb 0.318 0.978 0.201
Rb 0.991 0.492 0.809
Cu 0.504 0.501 0.138
Cu 0.350 0.112 0.058
Cu 0.852 0.250 0.072
Cu 0.928 0.047 0.009
Cu 0.010 0.543 0.112
Cu 0.461 0.736 0.083
Cu 0.872 0.575 0.038
Cu 0.961 0.883 0.077
Se 0.212 0.233 0.117
Se 0.242 0.788 0.025
Se 0.753 0.804 0.134
Se 0.612 0.308 0.015
Br 0.973 0.992 0.808
Br 0.954 0.988 0.674
Br 0.400 0.476 0.206
Br 0.402 0.483 0.338
Br 0.929 0.987 0.539
Br 0.979 0.995 0.940
Br 0.474 0.490 0.742
Br 0.446 0.487 0.607
Br 0.854 0.981 0.268
Br 0.899 0.985 0.404
Br 0.421 0.486 0.472
Br 0.514 0.494 0.877
Rb has 6 or 7 Se/Br at 3.29–3.91 Å; Cu has 2 or 3 Se/Br at 2.31–2.54 Å.
Volume 32.61 Å³/atom. Energy +6.1 meV/atom.
By those neighbours, the Rb polyhedra share corners and edges with one another and form sheets; the Cu polyhedra share corners with one another and form sheets. All the bonds between cations and anions together form a three-dimensional network.

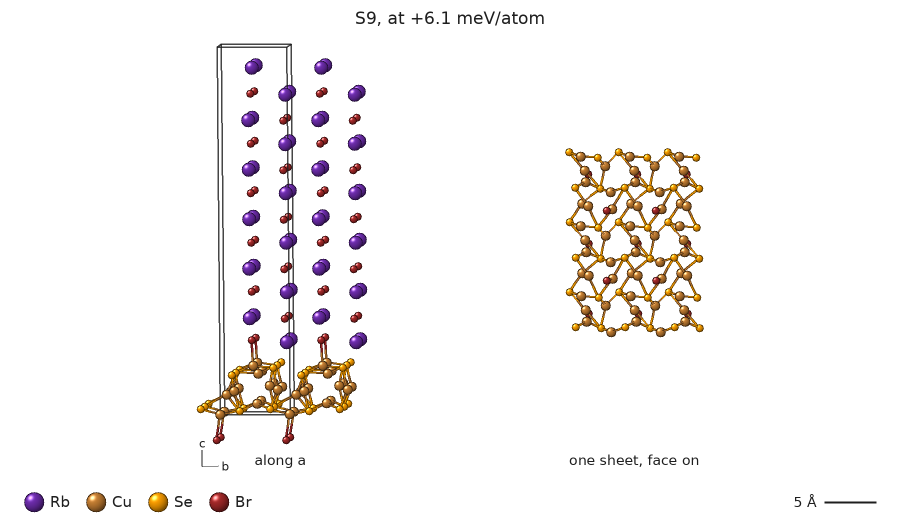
S9, at +6.1 meV/atom, seen along a (left) and as one sheet, face on (right), with its conventional cell outlined. The bonds of Rb are left out.

S10, with 36 atoms in the cell that was calculated:
Cc; a 6.768, b 70.989, c 4.846, α 90.0, β 90.2, γ 90.0
Rb 4a 0.008 0.301 0.448
Rb 4a 0.509 0.666 0.448
Rb 4a 0.510 0.402 0.948
Rb 4a 0.509 0.733 0.448
Rb 4a 0.011 0.564 0.947
Rb 4a 0.010 0.369 0.448
Cu 4a 0.677 0.495 0.092
Cu 4a 0.344 0.505 0.296
Cu 4a 0.512 0.529 0.945
Cu 4a 0.010 0.491 0.443
Se 4a 0.240 0.474 0.144
Se 4a 0.784 0.475 0.744
Br 4a 0.510 0.632 0.948
Br 4a 0.509 0.699 0.948
Br 4a 0.511 0.435 0.447
Br 4a 0.009 0.267 0.948
Br 4a 0.009 0.665 0.448
Br 4a 0.010 0.403 0.947
Rb has 6 Se/Br at 3.34–3.45 Å; Cu has 2 or 3 Se/Br at 2.34–2.55 Å.
Volume 32.33 Å³/atom. Energy +6.1 meV/atom.
By those neighbours, the Rb polyhedra share corners and edges with one another and form sheets; the Cu polyhedra share corners with one another and form sheets. All the bonds between cations and anions together form a three-dimensional network.

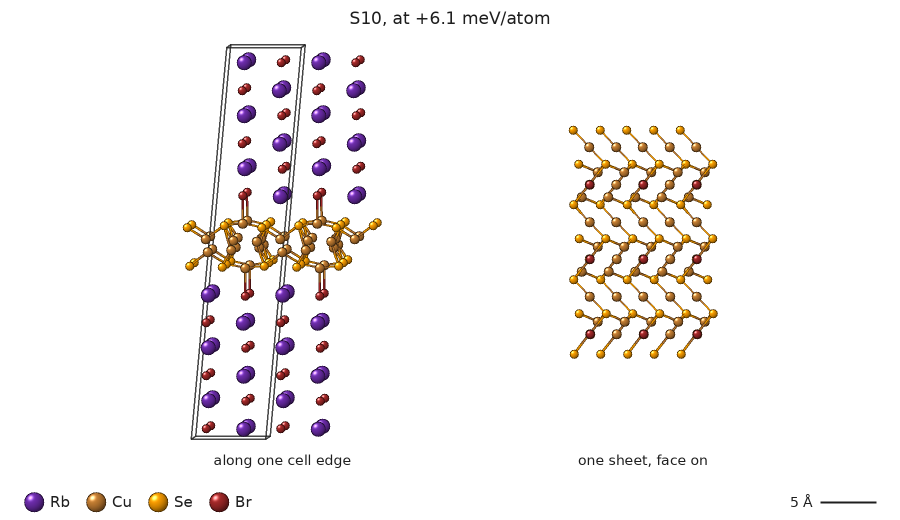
S10, at +6.1 meV/atom, seen along one cell edge (left) and as one sheet, face on (right), with its smallest cell outlined. The bonds of Rb are left out.

S11, with 36 atoms in the cell that was calculated:
P1; a 4.968, b 6.826, c 34.812, α 95.6, β 90.0, γ 90.3
Rb 0.994 0.936 0.123
Rb 0.493 0.736 0.737
Rb 0.489 0.601 0.464
Rb 0.488 0.532 0.328
Rb 0.491 0.668 0.600
Rb 0.485 0.465 0.192
Rb 0.988 0.270 0.804
Rb 0.989 0.134 0.532
Rb 0.989 0.066 0.396
Rb 0.501 0.809 0.873
Rb 0.989 0.202 0.668
Rb 0.989 0.998 0.259
Cu 0.471 0.465 0.013
Cu 0.433 0.841 0.015
Cu 0.932 0.824 0.981
Cu 0.551 0.330 0.941
Cu 0.052 0.387 0.056
Cu 0.718 0.147 0.002
Cu 0.971 0.450 0.983
Cu 0.218 0.143 0.994
Se 0.921 0.102 0.941
Se 0.422 0.158 0.055
Se 0.326 0.638 0.956
Se 0.827 0.679 0.040
Br 0.485 0.300 0.869
Br 0.988 0.567 0.396
Br 0.987 0.498 0.260
Br 0.990 0.634 0.532
Br 0.983 0.431 0.127
Br 0.489 0.235 0.736
Br 0.997 0.770 0.806
Br 0.489 0.100 0.464
Br 0.489 0.032 0.327
Br 0.489 0.168 0.600
Br 0.491 0.964 0.190
Br 0.992 0.702 0.669
Rb has 6 Se/Br at 3.33–3.63 Å; Cu has 2 or 3 Se/Br at 2.34–2.67 Å; Cu–Cu contacts of 2.49–2.50 Å.
Volume 32.63 Å³/atom. Energy +6.2 meV/atom.
By those neighbours, the Rb polyhedra share corners and edges with one another and form sheets; the Cu polyhedra share corners and edges with one another and form sheets. All the bonds between cations and anions together form a three-dimensional network.

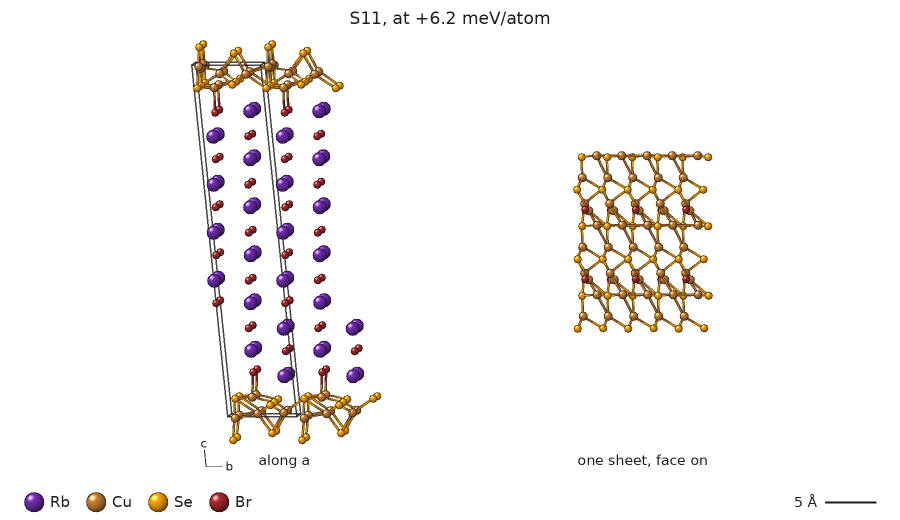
S11, at +6.2 meV/atom, seen along a (left) and as one sheet, face on (right), with its conventional cell outlined. The bonds of Rb are left out.

S12, with 36 atoms in the cell that was calculated:
P1; a 4.650, b 6.791, c 36.459, α 91.5, β 90.3, γ 91.9
Rb 0.363 0.146 0.469
Rb 0.372 0.184 0.741
Rb 0.817 0.616 0.268
Rb 0.366 0.166 0.605
Rb 0.379 0.202 0.876
Rb 0.879 0.717 0.944
Rb 0.844 0.636 0.402
Rb 0.866 0.675 0.673
Rb 0.368 0.125 0.333
Rb 0.858 0.656 0.538
Rb 0.408 0.104 0.196
Rb 0.873 0.693 0.809
Cu 0.672 0.669 0.111
Cu 0.915 0.382 0.079
Cu 0.653 0.637 0.039
Cu 0.851 0.198 0.011
Cu 0.179 0.618 0.135
Cu 0.729 0.987 0.071
Cu 0.190 0.772 0.071
Cu 0.386 0.249 0.052
Se 0.470 0.350 0.114
Se 0.468 0.951 0.016
Se 0.983 0.934 0.124
Se 0.115 0.505 0.022
Br 0.875 0.193 0.809
Br 0.869 0.175 0.673
Br 0.295 0.605 0.202
Br 0.333 0.625 0.335
Br 0.864 0.156 0.537
Br 0.883 0.209 0.942
Br 0.370 0.684 0.741
Br 0.363 0.666 0.606
Br 0.882 0.116 0.265
Br 0.864 0.136 0.401
Br 0.352 0.646 0.470
Br 0.376 0.702 0.877
Rb has 6 or 7 Se/Br at 3.28–3.92 Å; Cu has 2 or 3 Se/Br at 2.31–2.89 Å; Cu–Cu contacts of 2.48 Å.
Volume 31.96 Å³/atom. Energy +6.3 meV/atom.
By those neighbours, the Rb polyhedra share corners and edges with one another and form sheets; the Cu polyhedra share corners and edges with one another and form sheets. All the bonds between cations and anions together form a three-dimensional network.

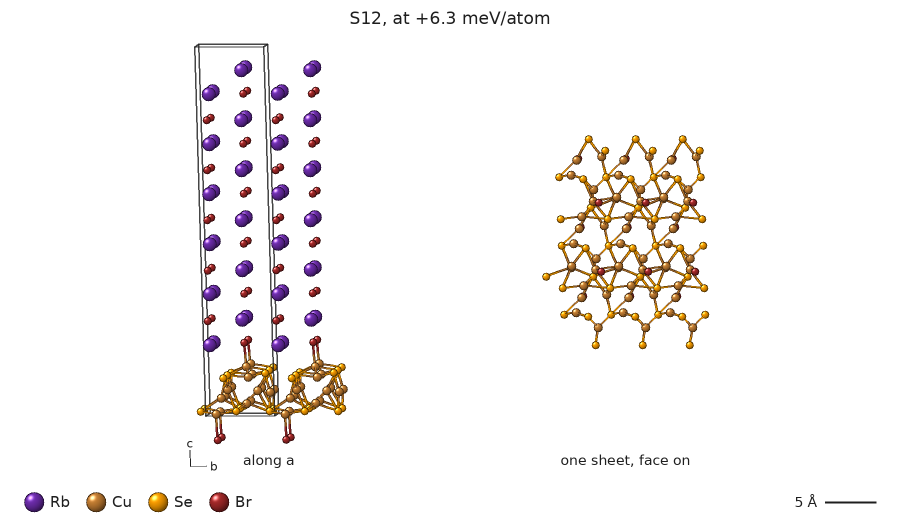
S12, at +6.3 meV/atom, seen along a (left) and as one sheet, face on (right), with its conventional cell outlined. The bonds of Rb are left out.

S13, with 36 atoms in the cell that was calculated:
P1; a 4.846, b 6.814, c 35.782, α 90.1, β 91.9, γ 90.9
Rb 0.635 0.964 0.406
Rb 0.696 0.968 0.675
Rb 0.617 0.960 0.273
Rb 0.664 0.967 0.540
Rb 0.733 0.967 0.809
Rb 0.784 0.970 0.944
Rb 0.143 0.466 0.472
Rb 0.207 0.467 0.741
Rb 0.103 0.462 0.338
Rb 0.177 0.468 0.607
Rb 0.035 0.462 0.202
Rb 0.232 0.466 0.874
Cu 0.609 0.204 0.064
Cu 0.654 0.440 0.006
Cu 0.171 0.923 0.140
Cu 0.168 0.444 0.035
Cu 0.236 0.380 0.109
Cu 0.637 0.589 0.073
Cu 0.105 0.085 0.066
Cu 0.158 0.725 0.084
Se 0.864 0.169 0.120
Se 0.347 0.159 0.010
Se 0.476 0.656 0.133
Se 0.911 0.731 0.027
Br 0.214 0.967 0.742
Br 0.180 0.968 0.608
Br 0.116 0.961 0.208
Br 0.125 0.962 0.339
Br 0.149 0.966 0.473
Br 0.256 0.966 0.877
Br 0.721 0.466 0.808
Br 0.692 0.468 0.674
Br 0.574 0.460 0.270
Br 0.624 0.464 0.405
Br 0.660 0.467 0.540
Br 0.740 0.467 0.939
Rb has 6 or 7 Se/Br at 3.29–3.86 Å; Cu has 2 or 3 Se/Br at 2.30–2.48 Å; Cu–Cu contacts of 2.44 Å.
Volume 32.80 Å³/atom. Energy +6.6 meV/atom.
By those neighbours, the Rb polyhedra share corners and edges with one another and form sheets; the Cu polyhedra share corners with one another and form sheets. All the bonds between cations and anions together form a three-dimensional network.

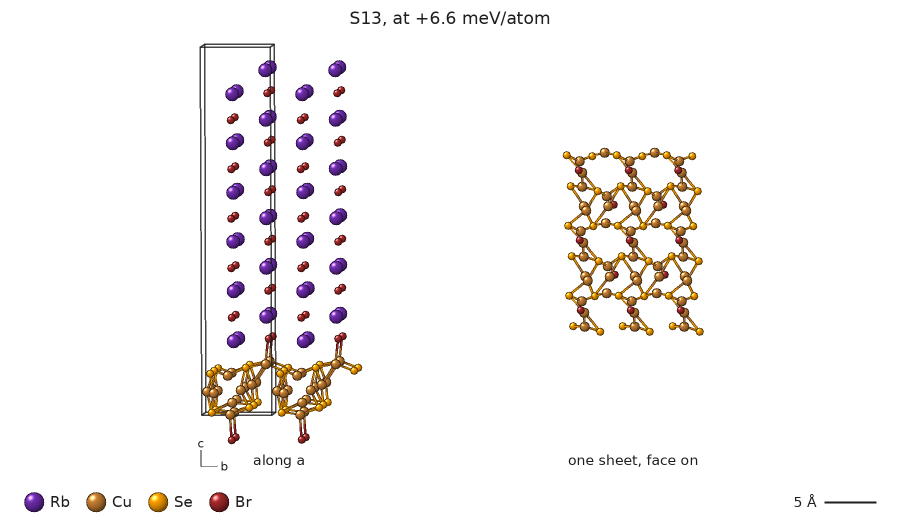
S13, at +6.6 meV/atom, seen along a (left) and as one sheet, face on (right), with its conventional cell outlined. The bonds of Rb are left out.

S14, with 36 atoms in the cell that was calculated:
P1; a 4.849, b 6.781, c 35.827, α 88.8, β 86.5, γ 89.9
Rb 0.626 0.863 0.208
Rb 0.847 0.301 0.817
Rb 0.973 0.331 0.548
Rb 0.033 0.345 0.414
Rb 0.911 0.316 0.682
Rb 0.093 0.360 0.281
Rb 0.333 0.793 0.882
Rb 0.445 0.824 0.614
Rb 0.504 0.838 0.479
Rb 0.769 0.282 0.952
Rb 0.386 0.809 0.748
Rb 0.565 0.853 0.344
Cu 0.957 0.647 0.088
Cu 0.291 0.911 0.114
Cu 0.394 0.791 0.043
Cu 0.912 0.803 0.013
Cu 0.759 0.415 0.151
Cu 0.954 0.045 0.068
Cu 0.452 0.524 0.099
Cu 0.456 0.174 0.064
Se 0.694 0.517 0.041
Se 0.671 0.118 0.120
Se 0.226 0.072 0.012
Se 0.149 0.625 0.147
Br 0.811 0.779 0.946
Br 0.503 0.338 0.481
Br 0.563 0.352 0.347
Br 0.442 0.324 0.615
Br 0.620 0.360 0.217
Br 0.859 0.801 0.815
Br 0.310 0.292 0.885
Br 0.974 0.831 0.547
Br 0.035 0.845 0.412
Br 0.915 0.816 0.681
Br 0.096 0.860 0.276
Br 0.380 0.308 0.749
Rb has 6 or 7 Se/Br at 3.31–3.68 Å; Cu has 2 or 3 Se/Br at 2.31–2.69 Å.
Volume 32.66 Å³/atom. Energy +6.6 meV/atom.
By those neighbours, the Rb polyhedra share corners and edges with one another and form sheets; the Cu polyhedra share corners with one another and form sheets. All the bonds between cations and anions together form a three-dimensional network.

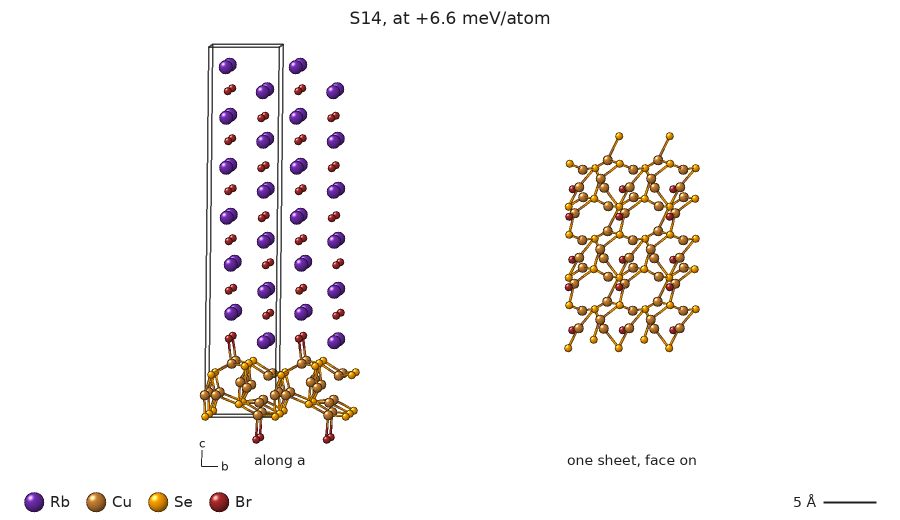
S14, at +6.6 meV/atom, seen along a (left) and as one sheet, face on (right), with its conventional cell outlined. The bonds of Rb are left out.

S15, with 36 atoms in the cell that was calculated:
P1; a 4.757, b 6.827, c 35.941, α 91.6, β 92.0, γ 90.3
Rb 0.050 0.881 0.530
Rb 0.976 0.839 0.260
Rb 0.604 0.411 0.733
Rb 0.012 0.858 0.395
Rb 0.941 0.821 0.125
Rb 0.414 0.308 0.056
Rb 0.567 0.391 0.598
Rb 0.494 0.348 0.327
Rb 0.086 0.902 0.666
Rb 0.530 0.370 0.463
Rb 0.122 0.928 0.801
Rb 0.456 0.330 0.191
Cu 0.210 0.411 0.868
Cu 0.367 0.811 0.990
Cu 0.747 0.459 0.910
Cu 0.846 0.790 0.956
Cu 0.425 0.897 0.903
Cu 0.402 0.223 0.937
Cu 0.262 0.586 0.933
Cu 0.908 0.096 0.917
Se 0.997 0.725 0.883
Se 0.079 0.083 0.978
Se 0.581 0.177 0.870
Se 0.615 0.511 0.977
Br 0.458 0.830 0.192
Br 0.494 0.848 0.327
Br 0.121 0.420 0.799
Br 0.085 0.402 0.666
Br 0.531 0.870 0.463
Br 0.425 0.813 0.060
Br 0.975 0.339 0.259
Br 0.012 0.359 0.395
Br 0.604 0.911 0.734
Br 0.568 0.891 0.598
Br 0.049 0.381 0.530
Br 0.936 0.321 0.123
Rb has 6 or 7 Se/Br at 3.33–3.98 Å; Cu has 2 or 3 Se/Br at 2.33–2.76 Å (uncounted ones from 2.82); Cu–Cu contacts of 2.51 Å.
Volume 32.39 Å³/atom. Energy +6.8 meV/atom.
By those neighbours, the Rb polyhedra share corners and edges with one another and form sheets; the Cu polyhedra share corners and edges with one another and form sheets. All the bonds between cations and anions together form a three-dimensional network.

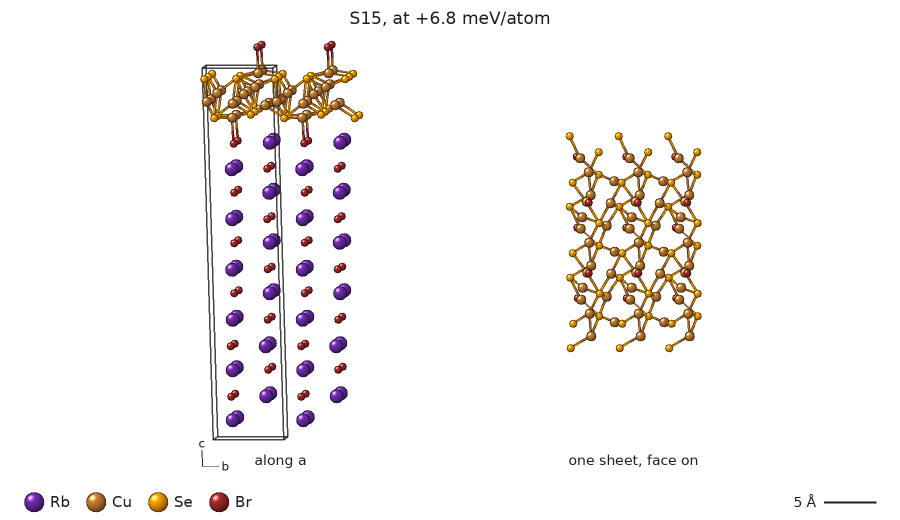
S15, at +6.8 meV/atom, seen along a (left) and as one sheet, face on (right), with its conventional cell outlined. The bonds of Rb are left out.

S16, with 36 atoms in the cell that was calculated:
P21; a 6.807, b 4.936, c 34.768, α 90.0, β 90.5, γ 90.0
Rb 2a 0.255 0.442 0.602
Rb 2a 0.241 0.441 0.330
Rb 2a 0.765 0.939 0.807
Rb 2a 0.248 0.441 0.466
Rb 2a 0.739 0.950 0.125
Rb 2a 0.262 0.444 0.739
Cu 2a 0.785 0.508 0.943
Cu 2a 0.311 0.462 0.021
Cu 2a 0.688 0.422 0.016
Cu 2a 0.992 0.702 0.004
Se 2a 0.466 0.333 0.960
Se 2a 0.993 0.399 0.057
Br 2a 0.238 0.940 0.262
Br 2a 0.245 0.941 0.398
Br 2a 0.768 0.437 0.872
Br 2a 0.748 0.442 0.466
Br 2a 0.741 0.443 0.329
Br 2a 0.265 0.947 0.807
Rb has 6 Se/Br at 3.31–3.69 Å; Cu has 2 or 3 Se/Br at 2.34–2.52 Å; Cu–Cu contacts of 2.49 Å.
Volume 32.45 Å³/atom. Energy +7.1 meV/atom.
By those neighbours, the Rb polyhedra share corners and edges with one another and form sheets; the Cu polyhedra share corners and edges with one another and form sheets. All the bonds between cations and anions together form a three-dimensional network.

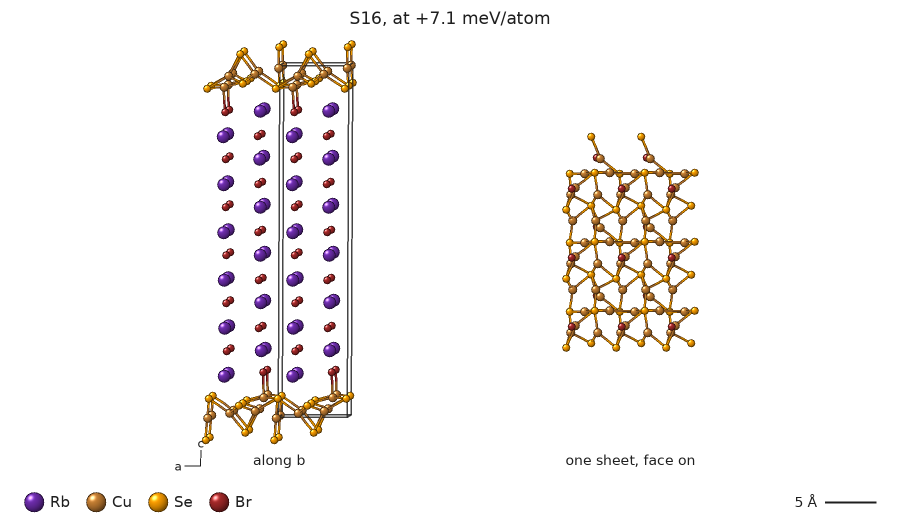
S16, at +7.1 meV/atom, seen along b (left) and as one sheet, face on (right), with its conventional cell outlined. The bonds of Rb are left out.

S17, with 36 atoms in the cell that was calculated:
P1; a 4.756, b 6.781, c 36.085, α 90.3, β 92.3, γ 91.1
Rb 0.491 0.410 0.470
Rb 0.573 0.417 0.740
Rb 0.945 0.905 0.269
Rb 0.533 0.414 0.605
Rb 0.606 0.420 0.875
Rb 0.164 0.915 0.944
Rb 0.977 0.909 0.403
Rb 0.058 0.915 0.673
Rb 0.443 0.407 0.335
Rb 0.015 0.912 0.538
Rb 0.380 0.397 0.199
Rb 0.104 0.918 0.809
Cu 0.509 0.913 0.136
Cu 0.563 0.430 0.035
Cu 0.026 0.925 0.071
Cu 0.046 0.459 0.008
Cu 0.582 0.447 0.110
Cu 0.557 0.119 0.077
Cu 0.504 0.751 0.070
Cu 0.060 0.341 0.075
Se 0.191 0.653 0.115
Se 0.261 0.153 0.025
Se 0.850 0.174 0.129
Se 0.763 0.735 0.018
Br 0.090 0.418 0.808
Br 0.053 0.415 0.673
Br 0.433 0.901 0.203
Br 0.460 0.907 0.336
Br 0.012 0.412 0.538
Br 0.119 0.424 0.940
Br 0.580 0.917 0.741
Br 0.536 0.914 0.606
Br 0.914 0.404 0.266
Br 0.968 0.409 0.402
Br 0.496 0.910 0.471
Br 0.632 0.921 0.877
Rb has 6 or 7 Se/Br at 3.31–3.79 Å; Cu has 2 to 4 Se/Br at 2.30–2.85 Å.
Volume 32.29 Å³/atom. Energy +7.2 meV/atom.
By those neighbours, the Rb polyhedra share corners and edges with one another and form sheets; the Cu polyhedra share corners and edges with one another and form sheets. All the bonds between cations and anions together form a three-dimensional network.

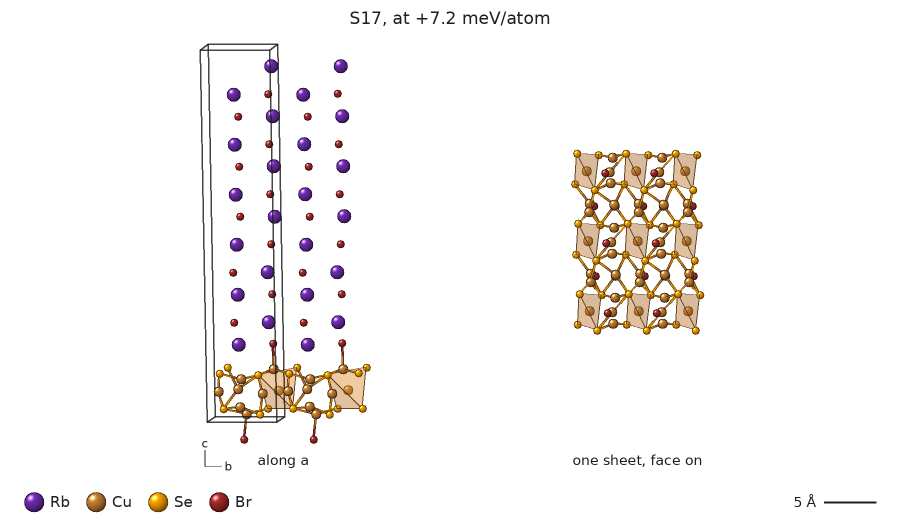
S17, at +7.2 meV/atom, seen along a (left) and as one sheet, face on (right), with its conventional cell outlined. Polyhedra are drawn round Cu where four to nine neighbours enclose it, and the bonds of Rb are left out.

S18, with 36 atoms in the cell that was calculated:
P1; a 4.758, b 6.780, c 36.087, α 90.7, β 91.5, γ 91.4
Rb 0.325 0.158 0.470
Rb 0.376 0.181 0.740
Rb 0.775 0.645 0.268
Rb 0.351 0.169 0.605
Rb 0.398 0.192 0.874
Rb 0.939 0.703 0.943
Rb 0.808 0.653 0.403
Rb 0.866 0.675 0.673
Rb 0.301 0.148 0.335
Rb 0.837 0.664 0.538
Rb 0.285 0.147 0.201
Rb 0.898 0.686 0.808
Cu 0.736 0.672 0.109
Cu 0.854 0.363 0.074
Cu 0.735 0.660 0.035
Cu 0.841 0.192 0.008
Cu 0.251 0.629 0.134
Cu 0.779 0.991 0.067
Cu 0.259 0.771 0.068
Cu 0.314 0.179 0.065
Se 0.538 0.357 0.121
Se 0.484 0.941 0.015
Se 0.047 0.940 0.120
Se 0.140 0.469 0.026
Br 0.887 0.186 0.807
Br 0.864 0.175 0.673
Br 0.255 0.642 0.203
Br 0.292 0.648 0.336
Br 0.838 0.164 0.538
Br 0.905 0.197 0.940
Br 0.382 0.681 0.741
Br 0.352 0.669 0.606
Br 0.792 0.145 0.268
Br 0.813 0.153 0.403
Br 0.322 0.658 0.471
Br 0.417 0.692 0.876
Rb has 6 or 7 Se/Br at 3.32–3.91 Å; Cu has 2 to 4 Se/Br at 2.30–2.87 Å.
Volume 32.31 Å³/atom. Energy +7.4 meV/atom.
By those neighbours, the Rb polyhedra share corners and edges with one another and form sheets; the Cu polyhedra share corners and edges with one another and form sheets. All the bonds between cations and anions together form a three-dimensional network.

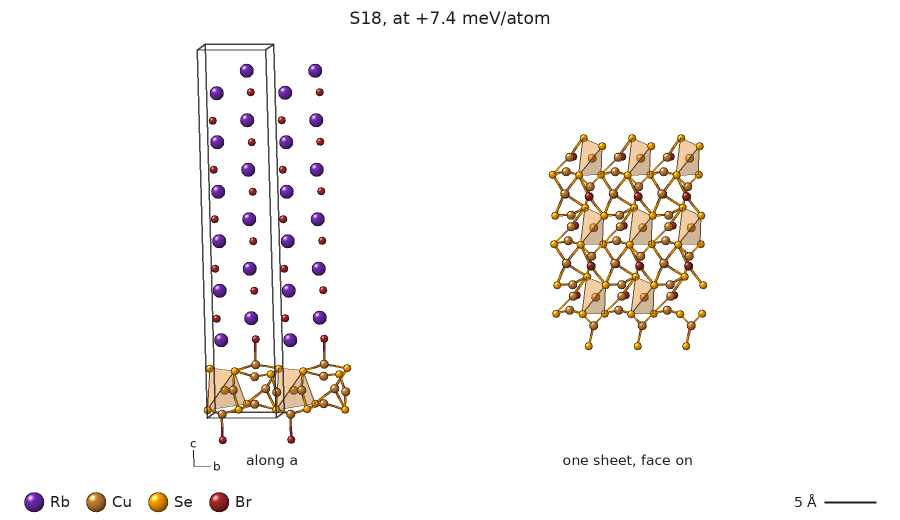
S18, at +7.4 meV/atom, seen along a (left) and as one sheet, face on (right), with its conventional cell outlined. Polyhedra are drawn round Cu where four to nine neighbours enclose it, and the bonds of Rb are left out.

S19, with 36 atoms in the cell that was calculated:
P1; a 4.856, b 6.832, c 35.765, α 91.1, β 92.7, γ 91.3
Rb 0.938 0.854 0.405
Rb 0.029 0.883 0.674
Rb 0.896 0.840 0.271
Rb 0.983 0.869 0.540
Rb 0.076 0.899 0.808
Rb 0.119 0.920 0.942
Rb 0.458 0.362 0.472
Rb 0.553 0.391 0.741
Rb 0.410 0.347 0.338
Rb 0.506 0.376 0.606
Rb 0.354 0.332 0.204
Rb 0.603 0.406 0.875
Cu 0.884 0.741 0.088
Cu 0.746 0.433 0.037
Cu 0.334 0.803 0.136
Cu 0.241 0.407 0.009
Cu 0.313 0.287 0.103
Cu 0.746 0.111 0.075
Cu 0.363 0.616 0.070
Cu 0.241 0.984 0.064
Se 0.617 0.535 0.125
Se 0.026 0.704 0.024
Se 0.017 0.055 0.127
Se 0.522 0.135 0.018
Br 0.553 0.891 0.741
Br 0.506 0.876 0.607
Br 0.379 0.835 0.207
Br 0.416 0.847 0.338
Br 0.460 0.862 0.472
Br 0.598 0.906 0.876
Br 0.078 0.399 0.807
Br 0.029 0.383 0.673
Br 0.883 0.340 0.270
Br 0.934 0.354 0.405
Br 0.982 0.369 0.539
Br 0.127 0.411 0.939
Rb has 6 Se/Br at 3.32–3.61 Å; Cu has 2 or 3 Se/Br at 2.28–2.60 Å; Cu–Cu contacts of 2.48 Å.
Volume 32.91 Å³/atom. Energy +7.7 meV/atom.
By those neighbours, the Rb polyhedra share corners and edges with one another and form sheets; the Cu polyhedra share corners and edges with one another and form sheets. All the bonds between cations and anions together form a three-dimensional network.

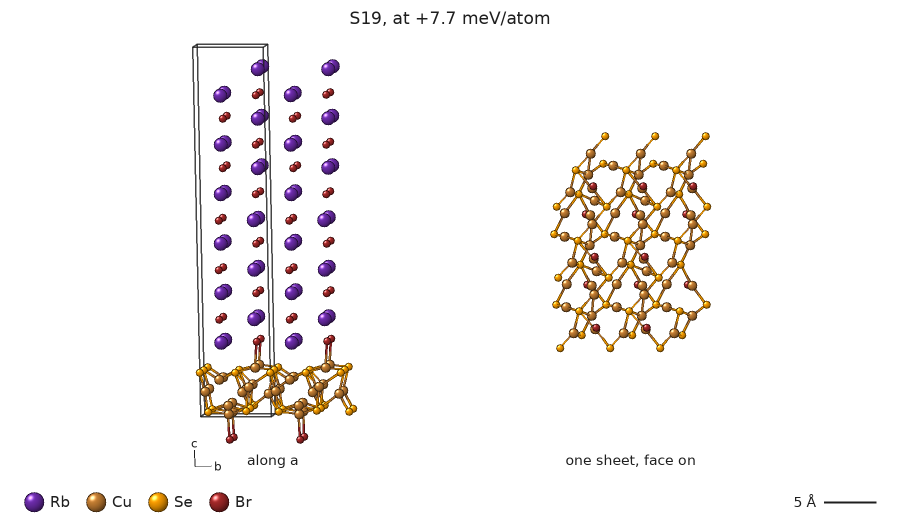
S19, at +7.7 meV/atom, seen along a (left) and as one sheet, face on (right), with its conventional cell outlined. The bonds of Rb are left out.

S20, with 36 atoms in the cell that was calculated:
P1; a 4.796, b 6.796, c 36.161, α 94.8, β 93.1, γ 90.3
Rb 0.388 0.793 0.124
Rb 0.135 0.559 0.731
Rb 0.015 0.442 0.462
Rb 0.958 0.381 0.327
Rb 0.072 0.501 0.596
Rb 0.897 0.319 0.194
Rb 0.637 0.087 0.796
Rb 0.542 0.971 0.528
Rb 0.488 0.912 0.394
Rb 0.217 0.615 0.867
Rb 0.594 0.029 0.663
Rb 0.435 0.849 0.259
Cu 0.014 0.064 0.998
Cu 0.074 0.440 0.983
Cu 0.580 0.570 0.985
Cu 0.050 0.168 0.928
Cu 0.326 0.204 0.060
Cu 0.517 0.942 0.011
Cu 0.562 0.189 0.955
Cu 0.968 0.746 0.034
Se 0.292 0.900 0.952
Se 0.830 0.061 0.058
Se 0.772 0.456 0.930
Se 0.340 0.530 0.037
Br 0.153 0.111 0.861
Br 0.487 0.412 0.395
Br 0.428 0.350 0.260
Br 0.544 0.472 0.529
Br 0.366 0.292 0.129
Br 0.117 0.058 0.730
Br 0.672 0.588 0.799
Br 0.015 0.942 0.461
Br 0.961 0.881 0.326
Br 0.068 0.000 0.596
Br 0.910 0.818 0.191
Br 0.603 0.530 0.664
Rb has 6 or 7 Se/Br at 3.30–4.02 Å; Cu has 2 to 4 Se/Br at 2.30–2.62 Å.
Volume 32.57 Å³/atom. Energy +8.2 meV/atom.

S21, with 36 atoms in the cell that was calculated:
P1; a 4.745, b 6.812, c 36.343, α 84.7, β 86.5, γ 90.0
Rb 0.675 0.657 0.596
Rb 0.801 0.792 0.326
Rb 0.611 0.590 0.731
Rb 0.738 0.724 0.461
Rb 0.864 0.859 0.191
Rb 0.926 0.924 0.057
Rb 0.207 0.190 0.529
Rb 0.333 0.325 0.259
Rb 0.143 0.123 0.664
Rb 0.270 0.258 0.394
Rb 0.079 0.056 0.799
Rb 0.398 0.391 0.125
Cu 0.995 0.309 0.927
Cu 0.982 0.973 0.963
Cu 0.494 0.491 0.928
Cu 0.966 0.458 0.990
Cu 0.034 0.523 0.865
Cu 0.498 0.986 0.928
Cu 0.013 0.007 0.892
Cu 0.994 0.672 0.928
Se 0.346 0.258 0.879
Se 0.648 0.211 0.976
Se 0.697 0.767 0.879
Se 0.297 0.719 0.977
Br 0.333 0.826 0.259
Br 0.270 0.758 0.394
Br 0.080 0.559 0.796
Br 0.143 0.624 0.663
Br 0.207 0.690 0.529
Br 0.395 0.892 0.123
Br 0.865 0.358 0.192
Br 0.802 0.292 0.327
Br 0.610 0.090 0.732
Br 0.675 0.157 0.597
Br 0.738 0.224 0.462
Br 0.929 0.423 0.059
Rb has 6 Se/Br at 3.34–3.73 Å; Cu has 2 to 4 Se/Br at 2.32–2.61 Å; Cu–Cu contacts of 2.47 Å.
Volume 32.43 Å³/atom. Energy +8.2 meV/atom.

S22, with 36 atoms in the cell that was calculated:
P1; a 4.917, b 6.721, c 35.500, α 90.0, β 86.1, γ 89.4
Rb 0.568 0.037 0.595
Rb 0.702 0.033 0.326
Rb 0.497 0.036 0.729
Rb 0.635 0.035 0.461
Rb 0.772 0.034 0.191
Rb 0.852 0.030 0.056
Rb 0.102 0.536 0.529
Rb 0.232 0.533 0.260
Rb 0.038 0.537 0.664
Rb 0.167 0.534 0.395
Rb 0.984 0.532 0.799
Rb 0.293 0.534 0.127
Cu 0.604 0.827 0.935
Cu 0.691 0.548 0.995
Cu 0.260 0.043 0.883
Cu 0.214 0.542 0.973
Cu 0.761 0.050 0.860
Cu 0.607 0.338 0.922
Cu 0.094 0.911 0.949
Cu 0.112 0.410 0.906
Se 0.964 0.773 0.890
Se 0.397 0.833 0.996
Se 0.468 0.334 0.860
Se 0.927 0.272 0.965
Br 0.237 0.033 0.259
Br 0.168 0.034 0.394
Br 0.961 0.029 0.793
Br 0.033 0.037 0.662
Br 0.101 0.036 0.528
Br 0.311 0.034 0.123
Br 0.763 0.534 0.193
Br 0.699 0.533 0.327
Br 0.509 0.536 0.732
Br 0.570 0.537 0.597
Br 0.634 0.535 0.462
Br 0.821 0.528 0.063
Rb has 6 or 7 Se/Br at 3.33–3.62 Å; Cu has 2 or 3 Se/Br at 2.31–2.61 Å.
Volume 32.51 Å³/atom. Energy +8.3 meV/atom.
By those neighbours, the Rb polyhedra share corners and edges with one another and form sheets; the Cu polyhedra share corners with one another and form sheets. All the bonds between cations and anions together form a three-dimensional network.

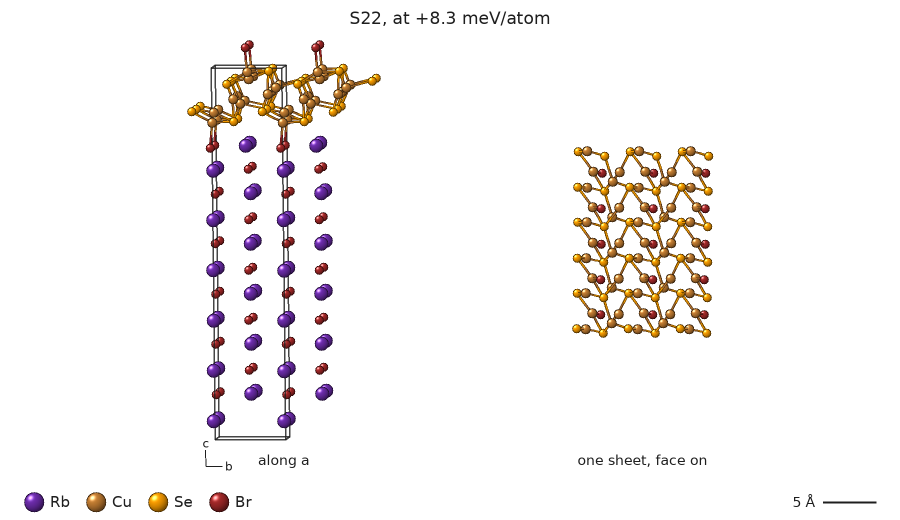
S22, at +8.3 meV/atom, seen along a (left) and as one sheet, face on (right), with its conventional cell outlined. The bonds of Rb are left out.

S23, with 36 atoms in the cell that was calculated:
P1; a 4.691, b 6.767, c 36.521, α 85.4, β 86.5, γ 89.4
Rb 0.670 0.803 0.121
Rb 0.856 0.033 0.733
Rb 0.977 0.153 0.462
Rb 0.037 0.211 0.327
Rb 0.915 0.093 0.597
Rb 0.089 0.268 0.192
Rb 0.313 0.505 0.797
Rb 0.448 0.623 0.529
Rb 0.514 0.683 0.393
Rb 0.805 0.968 0.870
Rb 0.382 0.564 0.663
Rb 0.584 0.741 0.258
Cu 0.569 0.416 0.994
Cu 0.772 0.763 0.973
Cu 0.256 0.740 0.008
Cu 0.600 0.460 0.926
Cu 0.531 0.284 0.062
Cu 0.046 0.293 0.028
Cu 0.101 0.446 0.960
Cu 0.562 0.054 0.007
Se 0.828 0.166 0.954
Se 0.229 0.999 0.055
Se 0.317 0.747 0.940
Se 0.800 0.594 0.038
Br 0.779 0.475 0.862
Br 0.507 0.182 0.394
Br 0.564 0.240 0.259
Br 0.446 0.123 0.530
Br 0.611 0.301 0.127
Br 0.847 0.534 0.731
Br 0.329 0.003 0.802
Br 0.981 0.653 0.461
Br 0.048 0.711 0.326
Br 0.915 0.593 0.596
Br 0.124 0.769 0.190
Br 0.385 0.063 0.665
Rb has 6 or 7 Se/Br at 3.30–3.82 Å; Cu has 2 to 4 Se/Br at 2.28–2.96 Å; Cu–Cu contacts of 2.46–2.47 Å.
Volume 32.04 Å³/atom. Energy +8.4 meV/atom.

S24, with 36 atoms in the cell that was calculated:
P1; a 4.874, b 6.815, c 35.813, α 94.7, β 93.8, γ 90.6
Rb 0.479 0.770 0.471
Rb 0.608 0.885 0.739
Rb 0.870 0.182 0.270
Rb 0.544 0.828 0.605
Rb 0.663 0.941 0.873
Rb 0.251 0.467 0.943
Rb 0.943 0.241 0.404
Rb 0.081 0.357 0.673
Rb 0.416 0.711 0.337
Rb 0.012 0.300 0.538
Rb 0.364 0.659 0.203
Rb 0.155 0.414 0.808
Cu 0.191 0.096 0.134
Cu 0.597 0.036 0.030
Cu 0.640 0.403 0.065
Cu 0.084 0.016 0.005
Cu 0.065 0.585 0.111
Cu 0.524 0.799 0.088
Cu 0.016 0.889 0.073
Cu 0.135 0.264 0.065
Se 0.847 0.859 0.136
Se 0.321 0.750 0.028
Se 0.425 0.372 0.118
Se 0.834 0.308 0.010
Br 0.137 0.913 0.806
Br 0.076 0.856 0.672
Br 0.331 0.154 0.205
Br 0.408 0.211 0.337
Br 0.012 0.799 0.538
Br 0.184 0.966 0.937
Br 0.617 0.385 0.741
Br 0.546 0.328 0.606
Br 0.888 0.681 0.269
Br 0.947 0.741 0.404
Br 0.478 0.271 0.471
Br 0.699 0.443 0.876
Rb has 6 or 7 Se/Br at 3.30–3.81 Å; Cu has 2 or 3 Se/Br at 2.27–2.58 Å.
Volume 32.86 Å³/atom. Energy +8.4 meV/atom.

S25, with 36 atoms in the cell that was calculated:
P1; a 4.815, b 6.852, c 35.738, α 85.6, β 88.5, γ 89.5
Rb 0.076 0.984 0.119
Rb 0.408 0.236 0.731
Rb 0.468 0.347 0.460
Rb 0.489 0.402 0.325
Rb 0.441 0.291 0.595
Rb 0.501 0.457 0.190
Rb 0.928 0.710 0.797
Rb 0.959 0.820 0.527
Rb 0.985 0.875 0.392
Rb 0.348 0.184 0.867
Rb 0.937 0.764 0.662
Rb 0.018 0.930 0.256
Cu 0.397 0.594 0.027
Cu 0.515 0.319 0.984
Cu 0.025 0.154 0.979
Cu 0.517 0.628 0.933
Cu 0.896 0.540 0.057
Cu 0.964 0.816 0.008
Cu 0.053 0.521 0.973
Cu 0.473 0.935 0.992
Se 0.155 0.855 0.946
Se 0.630 0.843 0.054
Se 0.787 0.340 0.930
Se 0.193 0.286 0.035
Br 0.432 0.690 0.863
Br 0.501 0.902 0.324
Br 0.979 0.374 0.392
Br 0.955 0.319 0.527
Br 0.999 0.478 0.125
Br 0.431 0.737 0.730
Br 0.883 0.210 0.799
Br 0.472 0.847 0.459
Br 0.997 0.429 0.257
Br 0.447 0.791 0.595
Br 0.543 0.958 0.187
Br 0.926 0.263 0.663
Rb has 6 or 7 Se/Br at 3.29–3.69 Å; Cu has 2 or 3 Se/Br at 2.29–2.73 Å; Cu–Cu contacts of 2.47–2.48 Å.
Volume 32.64 Å³/atom. Energy +8.6 meV/atom.

The lowest state's formation energy from the elements is -1.378 eV per atom. It lies at +20.3 meV/atom against the lowest mixture of the competing phases that were tried. At 0 K in this potential, Rb3Cu2SeBr3 is unstable against decomposition into RbBr, Cu3Se2 and Cu. In this potential, at 100 K Rb3Cu2SeBr3 is unstable, and would split into Cu, Cu3Se2 and RbBr; at 200, 300, 450, 600, 750 and 900 K it is unstable, and would split into Cu, Cu9Se5 and RbBr.
